# Powder patterns and thermal motion: BaEuZnBr6, polymorph S267

DFT here is VASP in r²SCAN+rVV10.

The nominal charges in BaEuZnBr6 are Ba +2, Eu +2, Zn +2 and Br -1.

The phonons here are calculated in the learned interatomic potential that was used for the structure search.

A powder pattern is how a laboratory would recognise the phase. The lines' places follow from the cell by Bragg's law, λ = 2d sin θ, and their strengths from the structure factor F = Σ f·exp(−2π² g·U·g)·exp(2πi g·r), summed over the atoms. Here g is the reciprocal vector of length 1/d, r an atom's place, U its tensor of mean square displacements, and f its scattering strength. For X-rays f starts at the atomic number and falls with sin θ/λ, and for neutrons it's a fixed length, which doesn't grow with the atomic number. Both come from standard tables for neutral, natural atoms. The wavelength is set to λ = 1.5406 Å (copper Kα₁) throughout.

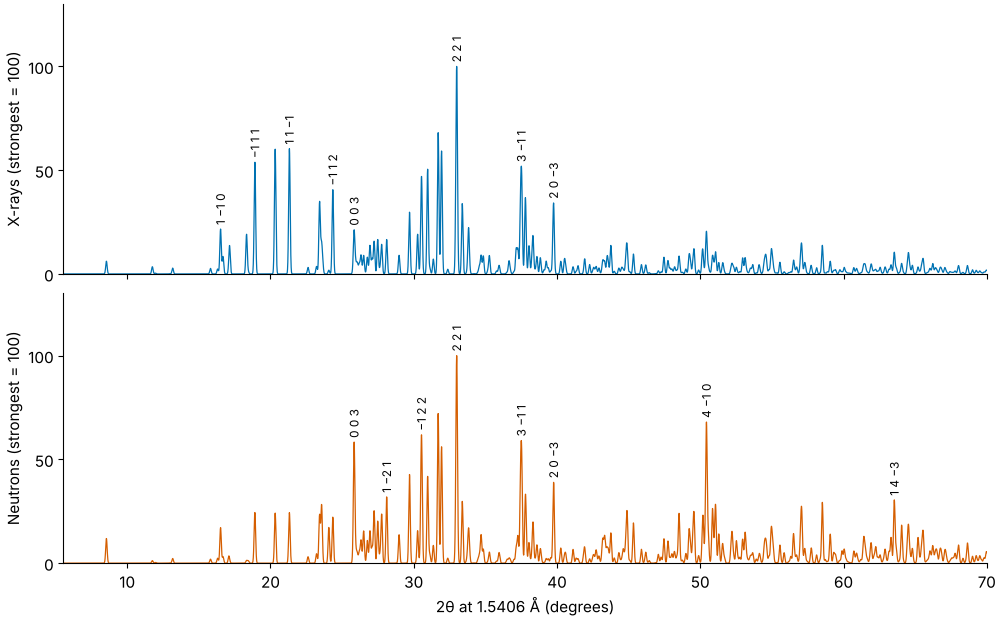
The calculated powder pattern of S267, for X-rays (top) and neutrons (bottom). Lines are given a full width of 0.12°, and some strong peaks are labelled, in the conventional cell of S267, by the reflection that adds the most at their top.

## Polymorph S267

DFT's static cell, in P1, has a = 7.550, b = 7.598 and c = 10.807 Å, with α = 79.0°, β = 76.0° and γ = 89.1°. The thermal strain comes from the learned potential's phonons in twelve strained cells. To first order it is the elastic compliance times Σ E·γ/V, where E is a mode's energy with its zero-point part, γ its Grüneisen tensor and V the volume. At 300 K that gives 0.76%, 0.82% and 0.22% along a, b and c. The cell then has a = 7.607, b = 7.661 and c = 10.831 Å, with α = 79.3°, β = 76.4° and γ = 89.3°, which is 2.0% larger in volume. The fractional coordinates are left as DFT's.

### Thermal motion

An atom of mass m has U = Σ E·e·e*/(m·ω²), averaged over the mesh's wave vectors and summed over the branches, where E is a mode's energy with its zero-point part and e the atom's part of its eigenvector. These come from the learned potential's harmonic phonons, on a mesh of 10×10×8. A finite mesh misses a little of the longest waves' motion. At 300 K the distinct sites have the following, in Å², with B = 8π²U for the mean.

| Element and Wyckoff letter | x | y | z | Least U | Middle | Greatest | Mean U | B |
| --- | --- | --- | --- | --- | --- | --- | --- | --- |
| Zn a | 0.2092 | 0.2634 | 0.0743 | 0.0196 | 0.0206 | 0.0273 | 0.0225 | 1.78 |
| Zn a | 0.8318 | 0.7363 | 0.9273 | 0.0201 | 0.0219 | 0.0293 | 0.0238 | 1.88 |
| Br a | 0.2792 | 0.3152 | 0.8377 | 0.0156 | 0.0179 | 0.0477 | 0.0271 | 2.14 |
| Br a | 0.7548 | 0.6756 | 0.1602 | 0.0161 | 0.0193 | 0.0415 | 0.0256 | 2.02 |
| Br a | 0.7535 | 0.4406 | 0.5238 | 0.0165 | 0.0216 | 0.0253 | 0.0211 | 1.67 |
| Br a | 0.2516 | 0.5529 | 0.5232 | 0.0156 | 0.0209 | 0.0267 | 0.0211 | 1.66 |
| Br a | 0.9000 | 0.1549 | 0.1405 | 0.0180 | 0.0218 | 0.0435 | 0.0278 | 2.19 |
| Br a | 0.1402 | 0.8521 | 0.8356 | 0.0196 | 0.0244 | 0.0511 | 0.0317 | 2.51 |
| Br a | 0.6419 | 0.9359 | 0.4717 | 0.0156 | 0.0232 | 0.0640 | 0.0343 | 2.70 |
| Br a | 0.1432 | 0.0839 | 0.4741 | 0.0159 | 0.0216 | 0.0834 | 0.0403 | 3.18 |
| Br a | 0.6571 | 0.9589 | 0.8188 | 0.0205 | 0.0226 | 0.0304 | 0.0245 | 1.94 |
| Br a | 0.4023 | 0.0338 | 0.1471 | 0.0194 | 0.0229 | 0.0242 | 0.0222 | 1.75 |
| Br a | 0.7353 | 0.4641 | 0.8717 | 0.0169 | 0.0232 | 0.0343 | 0.0248 | 1.96 |
| Br a | 0.2790 | 0.5371 | 0.1360 | 0.0186 | 0.0225 | 0.0395 | 0.0269 | 2.12 |
| Ba a | 0.0263 | 0.7926 | 0.3273 | 0.0162 | 0.0172 | 0.0219 | 0.0184 | 1.45 |
| Ba a | 0.5235 | 0.3061 | 0.3264 | 0.0169 | 0.0170 | 0.0234 | 0.0191 | 1.51 |
| Eu a | 0.9853 | 0.2330 | 0.7033 | 0.0179 | 0.0205 | 0.0222 | 0.0202 | 1.59 |
| Eu a | 0.4859 | 0.6636 | 0.7011 | 0.0161 | 0.0210 | 0.0243 | 0.0204 | 1.61 |

| T (K) | Mean U of Zn | Mean U of Br | Mean U of Ba | Mean U of Eu |
| --- | --- | --- | --- | --- |
| 0 | 0.0027 | 0.0030 | 0.0019 | 0.0019 |
| 100 | 0.0082 | 0.0095 | 0.0065 | 0.0070 |
| 200 | 0.0156 | 0.0183 | 0.0126 | 0.0136 |
| 300 | 0.0231 | 0.0273 | 0.0187 | 0.0203 |
| 400 | 0.0307 | 0.0363 | 0.0249 | 0.0270 |
| 600 | 0.0459 | 0.0543 | 0.0373 | 0.0405 |
| 900 | 0.0688 | 0.0814 | 0.0560 | 0.0607 |

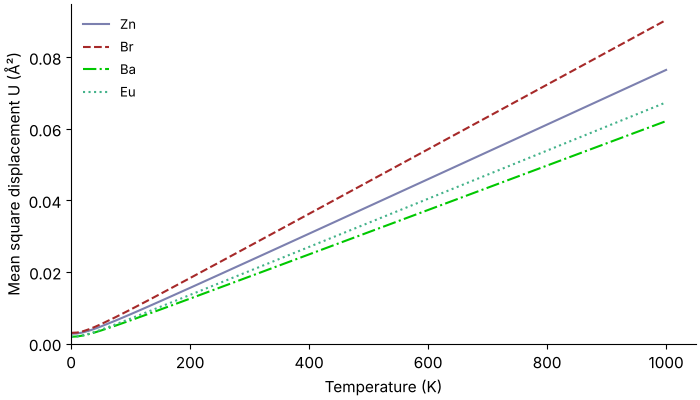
The harmonic mean square displacement along one direction in S267, averaged over directions and over each element's atoms. What remains at 0 K is zero-point motion.

### The strongest X-ray line, worked through

For 2 2 1, d = 2.7111 Å, so 2θ = 33.01° and sin θ/λ = 0.1844 per Å. Each element's sum is over its atoms in the calculated cell of 18, and holds their phases and thermal factors.

| Element | f (electrons) | Sum, real part | Imaginary part |
| --- | --- | --- | --- |
| Zn | 24.84 | 1.808 | 0.483 |
| Br | 28.45 | 5.784 | −0.054 |
| Ba | 45.60 | 1.883 | −0.294 |
| Eu | 52.91 | 1.558 | 0.728 |

Adding f times each sum gives |F| = 379.4 electrons. The line's strength is |F|² times the number of equivalent reflections, 2, times the Lorentz and polarisation factor (1 + cos²2θ)/(sin²θ·cos θ) = 22.0. Neutrons have the same form without the factor 1 + cos²2θ.

### Lines

From 2θ = 3.1° to 70°, 392 distinct reflections reach 1% of the strongest for X-rays or for neutrons. These are the 150 strongest. Reflections that overlap are listed apart.

| h k l | d (Å) | 2θ (°) | Equivalents | X-ray F (electrons) | X-ray strength (strongest = 100) | Neutron F (fm) | Neutron strength (strongest = 100) |
| --- | --- | --- | --- | --- | --- | --- | --- |
| 0 0 1 | 10.3354 | 8.55 | 2 | 28.3 | 9.0 | 7.8 | 16.9 |
| 1 −1 0 | 5.3631 | 16.52 | 2 | 103.5 | 31.8 | 17.9 | 24.4 |
| 1 1 1 | 5.3083 | 16.69 | 2 | 65.1 | 12.3 | 7.7 | 4.4 |
| 0 0 2 | 5.1677 | 17.14 | 2 | 83.6 | 19.2 | 3.4 | 0.8 |
| 1 −1 1 | 4.8364 | 18.33 | 2 | 108.2 | 28.0 | 5.4 | 1.8 |
| 0 1 2 | 4.6930 | 18.89 | 2 | 59.9 | 8.1 | 13.0 | 9.8 |
| −1 1 1 | 4.6878 | 18.92 | 2 | 178.8 | 71.8 | 21.0 | 25.6 |
| 1 1 2 | 4.3651 | 20.33 | 2 | 213.9 | 88.5 | 26.1 | 34.5 |
| 1 1 −1 | 4.1640 | 21.32 | 2 | 225.1 | 88.8 | 27.5 | 34.8 |
| 1 0 −2 | 3.8282 | 23.22 | 2 | 60.1 | 5.3 | 12.9 | 6.5 |
| 1 −1 2 | 3.7943 | 23.43 | 2 | 187.2 | 50.5 | 29.1 | 32.6 |
| 2 0 1 | 3.7749 | 23.55 | 2 | 105.7 | 15.9 | 16.3 | 10.2 |
| 0 2 1 | 3.7706 | 23.58 | 2 | 53.8 | 4.1 | 28.4 | 30.6 |
| 0 2 0 | 3.7611 | 23.64 | 2 | 77.5 | 8.5 | 2.3 | 0.2 |
| 2 0 0 | 3.6940 | 24.07 | 2 | 44.2 | 2.7 | 26.0 | 24.6 |
| −1 1 2 | 3.6523 | 24.35 | 2 | 212.1 | 59.8 | 29.8 | 31.7 |
| 0 0 3 | 3.4451 | 25.84 | 2 | 156.0 | 28.5 | 50.1 | 80.1 |
| 1 2 1 | 3.4325 | 25.94 | 2 | 76.4 | 6.8 | 15.1 | 7.2 |
| 1 −2 0 | 3.3989 | 26.20 | 2 | 77.4 | 6.8 | 15.5 | 7.4 |
| 0 1 3 | 3.3835 | 26.32 | 2 | 107.8 | 13.1 | 22.5 | 15.6 |
| 2 −1 0 | 3.3614 | 26.50 | 2 | 85.2 | 8.1 | 21.5 | 14.0 |
| 0 2 2 | 3.3576 | 26.53 | 2 | 65.5 | 4.8 | 16.6 | 8.4 |
| 2 −1 1 | 3.3286 | 26.76 | 2 | 103.8 | 11.7 | 22.9 | 15.6 |
| 1 2 0 | 3.3066 | 26.94 | 2 | 136.9 | 20.1 | 27.4 | 22.1 |
| −1 2 1 | 3.2891 | 27.09 | 2 | 99.3 | 10.5 | 19.1 | 10.6 |
| 2 1 0 | 3.2720 | 27.23 | 2 | 148.2 | 23.0 | 35.3 | 35.9 |
| 2 0 −1 | 3.2425 | 27.49 | 2 | 153.9 | 24.4 | 32.0 | 28.9 |
| 1 2 2 | 3.2106 | 27.76 | 2 | 125.3 | 15.8 | 33.5 | 31.1 |
| 1 −2 1 | 3.1718 | 28.11 | 2 | 157.7 | 24.4 | 41.0 | 45.6 |
| −2 1 1 | 3.0791 | 28.98 | 2 | 119.9 | 13.2 | 27.6 | 19.6 |
| 2 −1 2 | 3.0052 | 29.70 | 2 | 224.1 | 43.8 | 50.0 | 61.0 |
| 1 −1 3 | 2.9503 | 30.27 | 2 | 183.3 | 28.1 | 30.8 | 22.3 |
| 0 1 −3 | 2.9298 | 30.49 | 2 | 61.9 | 3.2 | 16.2 | 6.1 |
| 1 2 −1 | 2.9263 | 30.52 | 2 | 198.7 | 32.5 | 41.8 | 40.6 |
| −1 2 2 | 2.9230 | 30.56 | 2 | 218.8 | 39.3 | 46.4 | 49.8 |
| 2 0 3 | 2.8852 | 30.97 | 2 | 297.1 | 70.4 | 49.4 | 55.0 |
| 1 0 −3 | 2.8715 | 31.12 | 2 | 71.0 | 4.0 | 16.4 | 6.0 |
| −1 1 3 | 2.8496 | 31.37 | 2 | 116.5 | 10.5 | 23.5 | 12.2 |
| 2 1 3 | 2.8207 | 31.70 | 2 | 199.8 | 30.3 | 45.0 | 43.7 |
| 0 2 3 | 2.8194 | 31.71 | 2 | 305.8 | 70.9 | 52.9 | 60.4 |
| 0 2 −2 | 2.7998 | 31.94 | 2 | 333.6 | 83.1 | 59.3 | 75.0 |
| 1 2 3 | 2.7965 | 31.98 | 2 | 85.6 | 5.4 | 17.7 | 6.7 |
| 2 0 −2 | 2.7150 | 32.97 | 2 | 302.5 | 63.8 | 54.0 | 58.6 |
| 2 2 1 | 2.7111 | 33.01 | 2 | 379.4 | 100.0 | 70.6 | 100.0 |
| 2 −2 0 | 2.6815 | 33.39 | 2 | 271.4 | 49.9 | 46.6 | 42.5 |
| 1 1 4 | 2.6478 | 33.83 | 2 | 216.4 | 30.9 | 33.0 | 20.9 |
| 2 −1 3 | 2.5827 | 34.71 | 2 | 126.9 | 10.0 | 28.1 | 14.4 |
| −2 2 1 | 2.5719 | 34.86 | 2 | 143.4 | 12.7 | 22.9 | 9.5 |
| 1 1 −3 | 2.5421 | 35.28 | 2 | 145.9 | 12.8 | 20.5 | 7.5 |
| 2 2 3 | 2.4501 | 36.65 | 2 | 126.2 | 8.8 | 13.5 | 3.0 |
| 2 −2 2 | 2.4182 | 37.15 | 2 | 178.3 | 17.1 | 25.0 | 10.1 |
| 3 1 1 | 2.4109 | 37.27 | 2 | 177.5 | 16.8 | 33.6 | 18.1 |
| 1 −3 0 | 2.3994 | 37.45 | 2 | 262.1 | 36.2 | 50.6 | 40.6 |
| 2 1 4 | 2.3981 | 37.47 | 2 | 100.0 | 5.3 | 22.6 | 8.1 |
| 3 −1 1 | 2.3946 | 37.53 | 2 | 314.7 | 52.0 | 58.9 | 54.9 |
| −1 3 1 | 2.3924 | 37.57 | 2 | 135.6 | 9.6 | 26.5 | 11.1 |
| 3 1 2 | 2.3799 | 37.77 | 2 | 203.5 | 21.4 | 30.2 | 14.3 |
| 1 3 2 | 2.3777 | 37.81 | 2 | 261.5 | 35.3 | 46.5 | 33.9 |
| 1 −1 4 | 2.3633 | 38.05 | 2 | 190.6 | 18.5 | 27.7 | 11.8 |
| 1 3 0 | 2.3502 | 38.27 | 2 | 124.3 | 7.8 | 14.7 | 3.3 |
| 0 2 4 | 2.3465 | 38.33 | 2 | 210.3 | 22.1 | 40.6 | 25.1 |
| 0 2 −3 | 2.3307 | 38.60 | 2 | 157.5 | 12.2 | 28.8 | 12.5 |
| 3 1 0 | 2.3172 | 38.83 | 2 | 150.9 | 11.1 | 24.6 | 9.0 |
| −1 1 4 | 2.2938 | 39.24 | 2 | 137.6 | 9.0 | 14.7 | 3.1 |
| −1 3 2 | 2.2677 | 39.72 | 2 | 152.1 | 10.7 | 19.7 | 5.5 |
| 2 0 −3 | 2.2649 | 39.77 | 2 | 305.8 | 43.2 | 60.4 | 52.0 |
| 0 3 3 | 2.2384 | 40.26 | 2 | 125.7 | 7.1 | 24.8 | 8.6 |
| −3 1 1 | 2.2245 | 40.52 | 2 | 148.0 | 9.7 | 18.0 | 4.5 |
| 1 3 3 | 2.2201 | 40.60 | 2 | 98.4 | 4.3 | 20.7 | 5.9 |
| 2 −1 4 | 2.1935 | 41.12 | 2 | 109.0 | 5.1 | 26.5 | 9.5 |
| 1 3 −1 | 2.1759 | 41.47 | 2 | 117.6 | 5.8 | 15.1 | 3.0 |
| 1 1 5 | 2.1527 | 41.93 | 2 | 159.5 | 10.4 | 26.9 | 9.4 |
| 3 1 −1 | 2.1361 | 42.28 | 2 | 128.6 | 6.7 | 15.2 | 3.0 |
| 3 −2 0 | 2.0933 | 43.18 | 2 | 104.4 | 4.2 | 25.3 | 7.9 |
| 3 −2 1 | 2.0915 | 43.22 | 2 | 120.3 | 5.6 | 25.5 | 8.0 |
| 2 1 −3 | 2.0868 | 43.32 | 2 | 148.0 | 8.4 | 37.5 | 17.2 |
| 1 1 −4 | 2.0790 | 43.50 | 2 | 160.8 | 9.8 | 23.9 | 6.9 |
| −2 3 1 | 2.0751 | 43.58 | 2 | 121.8 | 5.6 | 24.8 | 7.5 |
| 0 0 5 | 2.0671 | 43.76 | 2 | 232.8 | 20.2 | 41.4 | 20.7 |
| 2 0 5 | 2.0204 | 44.82 | 2 | 194.3 | 13.3 | 35.5 | 14.5 |
| 1 2 5 | 2.0172 | 44.90 | 2 | 209.9 | 15.5 | 51.1 | 30.1 |
| 1 −2 4 | 1.9989 | 45.33 | 2 | 191.1 | 12.6 | 46.4 | 24.4 |
| 0 2 5 | 1.9758 | 45.89 | 2 | 140.5 | 6.6 | 29.3 | 9.5 |
| 0 2 −4 | 1.9637 | 46.19 | 2 | 136.0 | 6.1 | 25.7 | 7.2 |
| −2 1 4 | 1.9290 | 47.07 | 2 | 84.1 | 2.2 | 23.9 | 6.1 |
| 2 0 −4 | 1.9141 | 47.46 | 2 | 153.4 | 7.3 | 39.1 | 16.0 |
| 0 1 −5 | 1.9035 | 47.74 | 2 | 121.9 | 4.5 | 30.3 | 9.5 |
| 3 2 4 | 1.8931 | 48.02 | 2 | 106.0 | 3.4 | 24.6 | 6.2 |
| 2 −1 5 | 1.8749 | 48.52 | 2 | 204.7 | 12.4 | 57.7 | 33.5 |
| 1 4 2 | 1.8503 | 49.21 | 2 | 143.3 | 5.9 | 30.3 | 9.0 |
| −1 4 1 | 1.8495 | 49.23 | 2 | 149.2 | 6.4 | 36.1 | 12.8 |
| 4 0 0 | 1.8470 | 49.30 | 2 | 148.4 | 6.3 | 24.3 | 5.8 |
| 4 1 1 | 1.8403 | 49.49 | 2 | 143.3 | 5.8 | 36.7 | 13.1 |
| 1 −4 0 | 1.8375 | 49.57 | 2 | 234.9 | 15.5 | 55.0 | 29.4 |
| 4 0 3 | 1.8180 | 50.14 | 2 | 183.4 | 9.2 | 29.5 | 8.3 |
| 4 −1 2 | 1.8161 | 50.19 | 2 | 112.4 | 3.5 | 32.3 | 9.9 |
| −1 2 5 | 1.8161 | 50.19 | 2 | 143.1 | 5.6 | 41.2 | 16.1 |
| 1 2 −4 | 1.8106 | 50.36 | 2 | 122.4 | 4.1 | 35.2 | 11.7 |
| 3 3 2 | 1.8081 | 50.43 | 2 | 119.5 | 3.9 | 48.3 | 22.1 |
| 4 −1 0 | 1.8080 | 50.43 | 2 | 245.5 | 16.3 | 64.3 | 39.1 |
| 1 4 0 | 1.8078 | 50.44 | 2 | 164.6 | 7.3 | 54.5 | 28.0 |
| −1 4 2 | 1.8041 | 50.55 | 2 | 123.6 | 4.1 | 42.6 | 17.1 |
| 4 1 3 | 1.7944 | 50.84 | 2 | 201.9 | 10.8 | 57.9 | 31.3 |
| 2 1 −4 | 1.7889 | 51.01 | 2 | 101.2 | 2.7 | 26.3 | 6.4 |
| 3 −3 0 | 1.7877 | 51.05 | 2 | 95.6 | 2.4 | 36.1 | 12.0 |
| 1 4 3 | 1.7867 | 51.08 | 2 | 214.9 | 12.1 | 53.0 | 26.0 |
| 4 1 0 | 1.7797 | 51.29 | 2 | 163.6 | 7.0 | 44.5 | 18.2 |
| 1 −4 1 | 1.7713 | 51.56 | 2 | 154.0 | 6.1 | 36.4 | 12.1 |
| 0 1 6 | 1.7527 | 52.14 | 2 | 117.8 | 3.5 | 30.5 | 8.3 |
| 2 1 6 | 1.7502 | 52.22 | 2 | 153.2 | 5.9 | 44.7 | 17.8 |
| 4 −1 3 | 1.7410 | 52.52 | 2 | 138.1 | 4.7 | 41.5 | 15.2 |
| 3 3 0 | 1.7278 | 52.95 | 2 | 201.7 | 9.8 | 38.8 | 13.1 |
| 0 0 6 | 1.7226 | 53.13 | 2 | 210.7 | 10.7 | 47.0 | 19.2 |
| 2 4 1 | 1.7067 | 53.66 | 2 | 151.1 | 5.4 | 26.4 | 6.0 |
| 2 2 6 | 1.6836 | 54.46 | 2 | 159.9 | 5.8 | 26.4 | 5.8 |
| 4 2 3 | 1.6809 | 54.55 | 2 | 146.8 | 4.9 | 26.9 | 6.0 |
| 0 4 4 | 1.6788 | 54.63 | 2 | 156.4 | 5.5 | 28.7 | 6.8 |
| −3 3 2 | 1.6699 | 54.94 | 2 | 222.0 | 11.0 | 46.3 | 17.6 |
| 2 −2 5 | 1.6682 | 55.00 | 2 | 191.4 | 8.1 | 35.1 | 10.1 |
| 1 −4 2 | 1.6666 | 55.06 | 2 | 117.6 | 3.1 | 28.8 | 6.8 |
| −1 3 5 | 1.6529 | 55.56 | 2 | 182.6 | 7.2 | 35.9 | 10.4 |
| 2 0 −5 | 1.6447 | 55.85 | 2 | 67.0 | 1.0 | 27.9 | 6.2 |
| 3 3 −1 | 1.6273 | 56.50 | 2 | 208.0 | 9.0 | 49.4 | 19.2 |
| −3 1 4 | 1.6136 | 57.03 | 2 | 203.4 | 8.5 | 39.5 | 12.1 |
| 3 −3 3 | 1.6121 | 57.09 | 2 | 253.1 | 13.1 | 58.7 | 26.6 |
| 2 2 −4 | 1.6067 | 57.30 | 2 | 151.1 | 4.6 | 28.7 | 6.3 |
| 3 3 5 | 1.5760 | 58.52 | 2 | 305.5 | 18.0 | 71.9 | 38.5 |
| −3 3 3 | 1.5626 | 59.07 | 2 | 133.5 | 3.4 | 34.9 | 8.9 |
| −2 4 3 | 1.5625 | 59.08 | 2 | 157.5 | 4.7 | 34.1 | 8.5 |
| 1 −4 3 | 1.5430 | 59.90 | 2 | 83.1 | 1.3 | 32.3 | 7.5 |
| −4 2 2 | 1.5395 | 60.05 | 2 | 158.9 | 4.6 | 36.4 | 9.5 |
| 4 −1 5 | 1.5084 | 61.42 | 2 | 148.3 | 3.8 | 41.6 | 12.0 |
| 1 1 −6 | 1.5062 | 61.52 | 2 | 161.2 | 4.5 | 29.7 | 6.1 |
| 3 −3 4 | 1.4971 | 61.93 | 2 | 191.2 | 6.2 | 42.1 | 12.1 |
| −4 1 3 | 1.4901 | 62.26 | 2 | 125.6 | 2.6 | 38.8 | 10.2 |
| 3 4 0 | 1.4706 | 63.17 | 2 | 140.3 | 3.2 | 34.0 | 7.7 |
| −1 4 5 | 1.4677 | 63.32 | 2 | 199.2 | 6.4 | 51.5 | 17.5 |
| 1 4 −3 | 1.4630 | 63.54 | 2 | 288.3 | 13.3 | 78.7 | 40.8 |
| −3 4 2 | 1.4603 | 63.67 | 2 | 146.5 | 3.4 | 35.1 | 8.1 |
| 4 1 6 | 1.4526 | 64.05 | 2 | 216.0 | 7.4 | 63.0 | 25.8 |
| −3 3 4 | 1.4446 | 64.45 | 2 | 172.0 | 4.6 | 39.4 | 10.0 |
| 3 1 7 | 1.4433 | 64.51 | 2 | 161.5 | 4.1 | 31.3 | 6.3 |
| 4 2 −2 | 1.4428 | 64.54 | 2 | 183.3 | 5.2 | 38.4 | 9.5 |
| 4 0 6 | 1.4426 | 64.55 | 2 | 176.1 | 4.8 | 36.4 | 8.5 |
| 1 4 6 | 1.4300 | 65.19 | 2 | 133.7 | 2.7 | 38.5 | 9.4 |
| 4 1 −3 | 1.4295 | 65.21 | 2 | 122.7 | 2.3 | 36.9 | 8.6 |
| −2 2 6 | 1.4248 | 65.45 | 2 | 190.1 | 5.4 | 41.9 | 11.1 |
| 2 2 −5 | 1.4230 | 65.55 | 2 | 194.1 | 5.7 | 43.5 | 11.9 |
| 1 3 7 | 1.4226 | 65.57 | 2 | 150.9 | 3.4 | 32.8 | 6.8 |
| 5 1 5 | 1.3663 | 68.64 | 2 | 189.5 | 4.9 | 40.8 | 9.9 |

## Limits

As a test, six supercells were drawn from the harmonic phonons' own distribution of displacements, with zero-point motion. This is the rms force that the harmonic constants miss in them, as a share of the whole, at the first of 100, 300 and 600 K where it passes 40%. The test's supercell is smaller than the phonons', and has harmonic constants of its own. A large share need not shift an element's mean frequency much.

| T (K) | All atoms of S267 | Zn | Br | Ba | Eu |
| --- | --- | --- | --- | --- | --- |
| 600 | 44% | 41% | 44% | 46% | 49% |

Texture, absorption, anomalous scattering and diffuse scattering are left out. The neutron pattern is the nuclei's alone, with no magnetic lines. Neutrons are strongly absorbed by natural Eu, and that absorption is left out. In S267 44% of the rms force at 600 K isn't harmonic, so its values at that temperature and above are rough. No separate long-range electric term is added to the phonons, so the splitting of longitudinal from transverse optical modes is missing at Γ and rough near it.
